# Powder patterns and thermal motion: Th4Sc2Pd2O13, polymorph F3

DFT here is VASP in r²SCAN+rVV10.

The nominal charges in Th4Sc2Pd2O13 are Th +4, Sc +3, Pd +2 and O -2.

The potential here is PET-OMat (pet-omat-s v1.0.0), an open one that learned PBE and covers these elements. It has no spin–orbit coupling, and no bar covers that. Th is given a mass of 232.04, and the heat and damage of radioactive decay are left out.

A powder pattern is how a laboratory would recognise the phase. The lines' places follow from the cell by Bragg's law, λ = 2d sin θ, and their strengths from the structure factor F = Σ f·exp(−2π² g·U·g)·exp(2πi g·r), summed over the atoms. Here g is the reciprocal vector of length 1/d, r an atom's place, U its tensor of mean square displacements, and f its scattering strength. For X-rays f starts at the atomic number and falls with sin θ/λ, and for neutrons it's a fixed length, which doesn't grow with the atomic number. Both come from standard tables for neutral, natural atoms. The wavelength is set to λ = 1.5406 Å (copper Kα₁) throughout.

Polymorph F3's values are those of ordering F3-1 (C2, 21 atoms) alone. It stands for 100% of the weight at 300 K, which is its own and that of any other orderings that weren't calculated and are assigned to it. It is periodic, so disorder among the sites isn't included.

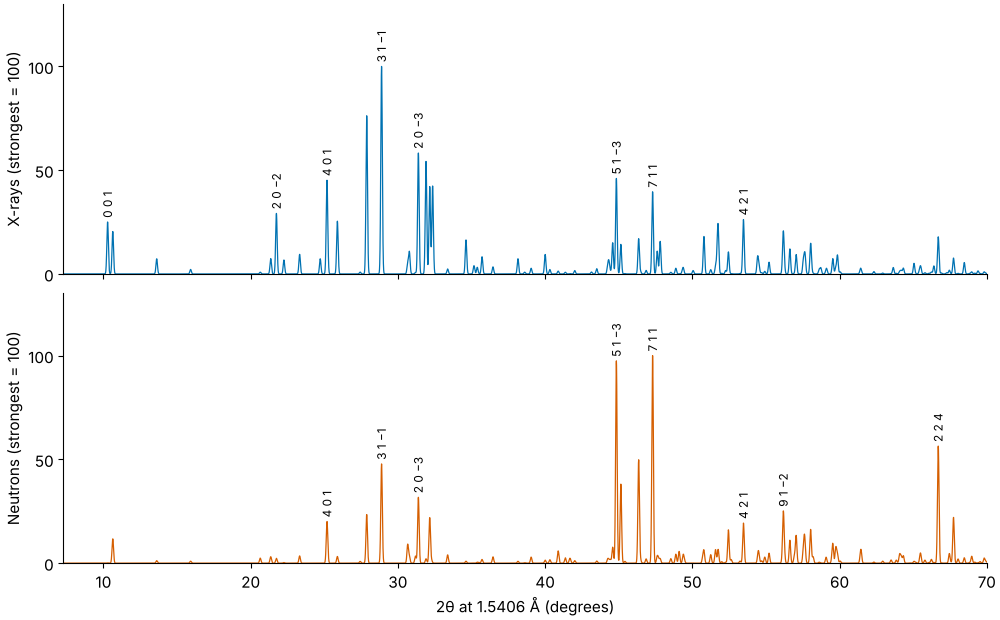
The calculated powder pattern of F3, for X-rays (top) and neutrons (bottom). Lines are given a full width of 0.12°, and some strong peaks are labelled, in the conventional cell of F3, by the reflection that adds the most at their top.

## Polymorph F3

DFT's static cell, in C2, has a = 16.773, b = 3.899 and c = 8.660 Å, with α = 90.0°, β = 98.8° and γ = 90.0°. The thermal strain comes from PET-OMat's phonons in twelve strained cells. To first order it is the elastic compliance times Σ E·γ/V, where E is a mode's energy with its zero-point part, γ its Grüneisen tensor and V the volume. At 300 K that gives 0.31%, 0.39% and 0.46% along a, b and c. The cell then has a = 16.825, b = 3.914 and c = 8.699 Å, with α = 90.0°, β = 98.9° and γ = 90.0°, which is 1.1% larger in volume. The fractional coordinates are left as DFT's.

### Thermal motion

An atom of mass m has U = Σ E·e·e*/(m·ω²), averaged over the mesh's wave vectors and summed over the branches, where E is a mode's energy with its zero-point part and e the atom's part of its eigenvector. These come from PET-OMat's harmonic phonons, on a mesh of 16×8×6. A finite mesh misses a little of the longest waves' motion. At 300 K the distinct sites have the following, in Å², with B = 8π²U for the mean.

| Element and Wyckoff letter | x | y | z | Least U | Middle | Greatest | Mean U | B |
| --- | --- | --- | --- | --- | --- | --- | --- | --- |
| O c | 0.6709 | 0.0488 | 0.4475 | 0.0055 | 0.0075 | 0.0095 | 0.0075 | 0.59 |
| O b | 0.0000 | 0.5059 | 0.5000 | 0.0053 | 0.0076 | 0.0080 | 0.0070 | 0.55 |
| O c | 0.9249 | 0.4835 | 0.0269 | 0.0057 | 0.0060 | 0.0088 | 0.0068 | 0.54 |
| O c | 0.7970 | 0.9807 | 0.3163 | 0.0051 | 0.0073 | 0.0088 | 0.0071 | 0.56 |
| O c | 0.6266 | 0.4919 | 0.2046 | 0.0053 | 0.0065 | 0.0072 | 0.0064 | 0.50 |
| O c | 0.9682 | 0.9834 | 0.2602 | 0.0051 | 0.0063 | 0.0073 | 0.0062 | 0.49 |
| O c | 0.7276 | 0.9769 | 0.8894 | 0.0054 | 0.0057 | 0.0060 | 0.0057 | 0.45 |
| Sc c | 0.7566 | 0.9533 | 0.6614 | 0.0044 | 0.0049 | 0.0059 | 0.0051 | 0.40 |
| Pd c | 0.5985 | 0.2756 | 0.5833 | 0.0037 | 0.0044 | 0.0065 | 0.0049 | 0.39 |
| Th c | 0.9528 | 0.4793 | 0.7621 | 0.0033 | 0.0037 | 0.0053 | 0.0041 | 0.32 |
| Th c | 0.8478 | 0.9848 | 0.0675 | 0.0031 | 0.0035 | 0.0041 | 0.0035 | 0.28 |

| T (K) | Mean U of O | Mean U of Sc | Mean U of Pd | Mean U of Th |
| --- | --- | --- | --- | --- |
| 0 | 0.0032 | 0.0018 | 0.0012 | 0.0007 |
| 100 | 0.0037 | 0.0023 | 0.0019 | 0.0014 |
| 200 | 0.0050 | 0.0036 | 0.0034 | 0.0026 |
| 300 | 0.0066 | 0.0051 | 0.0049 | 0.0038 |
| 400 | 0.0084 | 0.0066 | 0.0064 | 0.0051 |
| 600 | 0.0121 | 0.0098 | 0.0096 | 0.0076 |
| 900 | 0.0178 | 0.0145 | 0.0143 | 0.0113 |

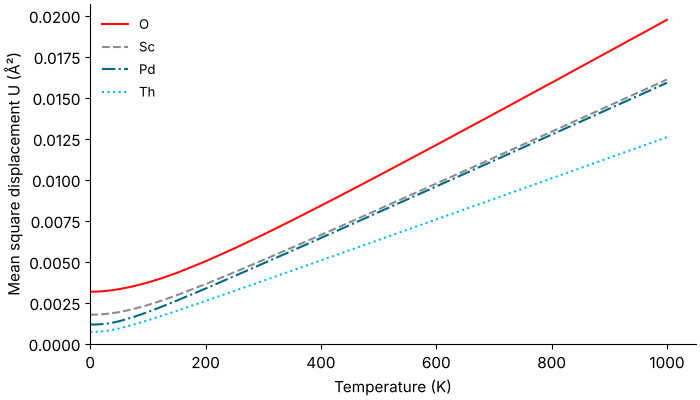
The harmonic mean square displacement along one direction in F3, averaged over directions and over each element's atoms. What remains at 0 K is zero-point motion.

### The strongest X-ray line, worked through

For 3 1 −1, d = 3.0879 Å, so 2θ = 28.89° and sin θ/λ = 0.1619 per Å. Each element's sum is over its atoms in the calculated cell of 21, and holds their phases and thermal factors.

| Element | f (electrons) | Sum, real part | Imaginary part |
| --- | --- | --- | --- |
| O | 6.27 | 0.193 | −0.570 |
| Sc | 16.27 | −1.469 | 0.444 |
| Pd | 39.63 | −0.074 | 0.460 |
| Th | 78.21 | −3.572 | 0.399 |

Adding f times each sum gives |F| = 309.6 electrons. The line's strength is |F|² times the number of equivalent reflections, 4, times the Lorentz and polarisation factor (1 + cos²2θ)/(sin²θ·cos θ) = 29.3. Neutrons have the same form without the factor 1 + cos²2θ.

### Lines

From 2θ = 3.1° to 70°, 124 distinct reflections reach 1% of the strongest for X-rays or for neutrons. Reflections that overlap are listed apart.

| h k l | d (Å) | 2θ (°) | Equivalents | X-ray F (electrons) | X-ray strength (strongest = 100) | Neutron F (fm) | Neutron strength (strongest = 100) |
| --- | --- | --- | --- | --- | --- | --- | --- |
| 0 0 1 | 8.5954 | 10.28 | 2 | 75.6 | 25.1 | 1.5 | 0.1 |
| 2 0 0 | 8.3119 | 10.63 | 2 | 70.7 | 20.4 | 14.5 | 11.7 |
| 2 0 −1 | 6.4967 | 13.62 | 2 | 54.3 | 7.3 | 5.9 | 1.2 |
| 2 0 1 | 5.5618 | 15.92 | 2 | 34.7 | 2.2 | 6.2 | 1.0 |
| 0 0 2 | 4.2977 | 20.65 | 2 | 28.3 | 0.8 | 12.7 | 2.4 |
| 4 0 0 | 4.1559 | 21.36 | 2 | 86.8 | 7.4 | 14.8 | 3.1 |
| 2 0 −2 | 4.0831 | 21.75 | 2 | 175.4 | 29.2 | 13.0 | 2.3 |
| 4 0 −1 | 3.9905 | 22.26 | 2 | 86.3 | 6.7 | 4.6 | 0.3 |
| 1 1 0 | 3.8103 | 23.33 | 4 | 75.9 | 9.4 | 12.1 | 3.5 |
| 2 0 2 | 3.5979 | 24.72 | 2 | 100.4 | 7.3 | 1.8 | 0.0 |
| 4 0 1 | 3.5341 | 25.18 | 2 | 231.5 | 37.4 | 38.5 | 15.2 |
| 1 1 −1 | 3.5301 | 25.21 | 4 | 79.6 | 8.8 | 16.3 | 5.5 |
| 1 1 1 | 3.4386 | 25.89 | 4 | 138.9 | 25.4 | 12.8 | 3.2 |
| 3 1 0 | 3.1973 | 27.88 | 4 | 260.3 | 76.3 | 37.2 | 23.4 |
| 3 1 −1 | 3.0879 | 28.89 | 4 | 309.6 | 100.0 | 54.9 | 47.8 |
| 3 1 1 | 2.9131 | 30.67 | 4 | 74.6 | 5.1 | 25.1 | 8.9 |
| 1 1 −2 | 2.9026 | 30.78 | 4 | 107.3 | 10.5 | 15.4 | 3.3 |
| 0 0 3 | 2.8651 | 31.19 | 2 | 38.3 | 0.7 | 22.3 | 3.4 |
| 2 0 −3 | 2.8474 | 31.39 | 2 | 365.4 | 58.3 | 68.4 | 31.7 |
| 1 1 2 | 2.8023 | 31.91 | 4 | 253.6 | 54.2 | 12.6 | 2.1 |
| 4 0 2 | 2.7809 | 32.16 | 2 | 318.8 | 42.1 | 58.2 | 21.9 |
| 6 0 0 | 2.7706 | 32.28 | 2 | 10.3 | 0.0 | 14.5 | 1.3 |
| 6 0 −1 | 2.7644 | 32.36 | 2 | 321.8 | 42.3 | 2.1 | 0.0 |
| 3 1 −2 | 2.6822 | 33.38 | 4 | 55.9 | 2.4 | 18.2 | 4.0 |
| 2 0 3 | 2.5885 | 34.62 | 2 | 215.4 | 16.4 | 12.9 | 0.9 |
| 4 0 −3 | 2.5498 | 35.17 | 2 | 108.1 | 4.0 | 3.3 | 0.1 |
| 5 1 0 | 2.5342 | 35.39 | 4 | 68.8 | 3.2 | 6.5 | 0.5 |
| 5 1 −1 | 2.5122 | 35.71 | 4 | 69.9 | 3.2 | 10.4 | 1.2 |
| 6 0 −2 | 2.5117 | 35.72 | 2 | 124.1 | 5.1 | 10.8 | 0.6 |
| 3 1 2 | 2.4624 | 36.46 | 4 | 73.5 | 3.4 | 17.2 | 3.1 |
| 5 1 1 | 2.3567 | 38.16 | 4 | 113.4 | 7.3 | 9.7 | 0.9 |
| 5 1 −2 | 2.3047 | 39.05 | 4 | 71.1 | 2.7 | 18.0 | 2.9 |
| 1 1 3 | 2.2520 | 40.00 | 4 | 135.1 | 9.4 | 12.9 | 1.4 |
| 3 1 −3 | 2.2350 | 40.32 | 4 | 65.0 | 2.1 | 13.9 | 1.6 |
| 4 0 3 | 2.2053 | 40.89 | 2 | 74.8 | 1.4 | 37.6 | 5.9 |
| 6 0 2 | 2.1806 | 41.37 | 2 | 58.5 | 0.8 | 25.0 | 2.6 |
| 6 0 −3 | 2.1656 | 41.67 | 2 | 12.7 | 0.0 | 21.0 | 1.8 |
| 0 0 4 | 2.1489 | 42.01 | 2 | 84.2 | 1.6 | 17.4 | 1.2 |
| 5 1 2 | 2.0786 | 43.50 | 4 | 73.6 | 2.3 | 8.1 | 0.5 |
| 3 1 3 | 2.0452 | 44.25 | 4 | 95.6 | 3.7 | 16.0 | 1.9 |
| 4 0 −4 | 2.0416 | 44.33 | 2 | 163.8 | 5.5 | 18.9 | 1.3 |
| 7 1 −1 | 2.0371 | 44.44 | 4 | 50.1 | 1.0 | 14.6 | 1.5 |
| 7 1 0 | 2.0305 | 44.59 | 4 | 193.0 | 15.0 | 32.7 | 7.7 |
| 5 1 −3 | 2.0197 | 44.84 | 4 | 340.1 | 46.0 | 117.2 | 97.5 |
| 2 0 4 | 2.0068 | 45.14 | 2 | 269.7 | 14.2 | 104.2 | 38.1 |
| 0 2 0 | 1.9572 | 46.35 | 2 | 303.0 | 16.9 | 121.9 | 49.8 |
| 8 0 1 | 1.9522 | 46.48 | 2 | 77.0 | 1.1 | 20.9 | 1.5 |
| 7 1 −2 | 1.9372 | 46.86 | 4 | 68.6 | 1.7 | 17.6 | 2.0 |
| 7 1 1 | 1.9202 | 47.30 | 4 | 335.1 | 39.6 | 124.3 | 100.0 |
| 0 2 1 | 1.9084 | 47.61 | 4 | 177.3 | 10.9 | 21.9 | 3.1 |
| 2 2 0 | 1.9052 | 47.70 | 4 | 25.2 | 0.2 | 17.9 | 2.1 |
| 1 1 −4 | 1.9008 | 47.81 | 4 | 213.5 | 15.7 | 18.3 | 2.1 |
| 2 2 −1 | 1.8741 | 48.54 | 4 | 48.8 | 0.8 | 18.7 | 2.2 |
| 3 1 −4 | 1.8619 | 48.88 | 4 | 91.7 | 2.7 | 26.6 | 4.3 |
| 6 0 3 | 1.8539 | 49.10 | 2 | 18.9 | 0.1 | 43.2 | 5.7 |
| 1 1 4 | 1.8440 | 49.38 | 4 | 91.5 | 2.7 | 25.8 | 4.0 |
| 8 0 −3 | 1.8209 | 50.05 | 2 | 103.2 | 1.6 | 4.0 | 0.0 |
| 4 0 4 | 1.7990 | 50.71 | 2 | 21.8 | 0.1 | 29.5 | 2.5 |
| 5 1 3 | 1.7963 | 50.79 | 4 | 245.3 | 18.0 | 31.4 | 5.7 |
| 0 2 2 | 1.7812 | 51.25 | 4 | 83.9 | 2.1 | 26.9 | 4.1 |
| 4 2 0 | 1.7708 | 51.57 | 4 | 20.4 | 0.1 | 31.8 | 5.6 |
| 7 1 −3 | 1.7705 | 51.58 | 4 | 107.6 | 3.3 | 12.4 | 0.9 |
| 8 0 2 | 1.7670 | 51.69 | 2 | 227.7 | 7.5 | 8.9 | 0.2 |
| 2 2 −2 | 1.7650 | 51.75 | 4 | 265.9 | 20.3 | 34.3 | 6.5 |
| 7 1 2 | 1.7490 | 52.26 | 4 | 76.7 | 1.7 | 8.9 | 0.4 |
| 5 1 −4 | 1.7432 | 52.45 | 4 | 195.2 | 10.6 | 54.3 | 16.0 |
| 2 0 −5 | 1.7374 | 52.64 | 2 | 33.3 | 0.2 | 25.3 | 1.7 |
| 3 1 4 | 1.7142 | 53.41 | 4 | 65.4 | 1.1 | 8.1 | 0.3 |
| 4 2 1 | 1.7122 | 53.47 | 4 | 310.5 | 25.7 | 60.3 | 19.2 |
| 9 1 −1 | 1.6844 | 54.43 | 4 | 163.6 | 6.9 | 13.0 | 0.9 |
| 4 0 −5 | 1.6829 | 54.48 | 2 | 140.9 | 2.5 | 43.6 | 4.9 |
| 10 0 −1 | 1.6812 | 54.54 | 2 | 141.3 | 2.5 | 23.4 | 1.4 |
| 4 2 −2 | 1.6765 | 54.70 | 4 | 49.4 | 0.6 | 14.7 | 1.1 |
| 9 1 0 | 1.6705 | 54.92 | 4 | 70.7 | 1.3 | 24.0 | 2.9 |
| 10 0 0 | 1.6624 | 55.21 | 2 | 213.8 | 5.7 | 43.8 | 4.8 |
| 10 0 −2 | 1.6377 | 56.11 | 2 | 90.8 | 1.0 | 24.4 | 1.5 |
| 9 1 −2 | 1.6360 | 56.18 | 4 | 282.5 | 19.0 | 68.0 | 22.6 |
| 2 0 5 | 1.6342 | 56.25 | 2 | 161.0 | 3.1 | 42.9 | 4.5 |
| 8 0 −4 | 1.6242 | 56.62 | 2 | 321.1 | 12.1 | 67.7 | 11.0 |
| 0 2 3 | 1.6161 | 56.93 | 4 | 31.8 | 0.2 | 26.9 | 3.4 |
| 2 2 −3 | 1.6130 | 57.05 | 4 | 201.5 | 9.3 | 52.6 | 13.2 |
| 4 2 2 | 1.6006 | 57.54 | 4 | 160.4 | 5.8 | 34.0 | 5.4 |
| 6 2 0 | 1.5987 | 57.61 | 4 | 115.2 | 3.0 | 23.9 | 2.7 |
| 9 1 1 | 1.5986 | 57.61 | 4 | 61.1 | 0.8 | 38.2 | 6.9 |
| 6 2 −1 | 1.5975 | 57.66 | 4 | 177.3 | 7.1 | 29.2 | 4.0 |
| 1 1 −5 | 1.5882 | 58.03 | 4 | 225.3 | 11.2 | 56.4 | 14.7 |
| 10 0 1 | 1.5871 | 58.07 | 2 | 205.2 | 4.7 | 30.0 | 2.1 |
| 6 0 4 | 1.5838 | 58.20 | 2 | 8.6 | 0.0 | 30.0 | 2.1 |
| 3 1 −5 | 1.5737 | 58.61 | 4 | 85.2 | 1.6 | 9.7 | 0.4 |
| 8 0 3 | 1.5709 | 58.73 | 2 | 162.1 | 2.8 | 5.1 | 0.1 |
| 7 1 3 | 1.5623 | 59.08 | 4 | 85.3 | 1.5 | 25.0 | 2.8 |
| 2 2 3 | 1.5612 | 59.13 | 4 | 84.3 | 1.5 | 3.9 | 0.1 |
| 4 2 −3 | 1.5527 | 59.49 | 4 | 28.5 | 0.2 | 18.8 | 1.6 |
| 5 1 4 | 1.5514 | 59.54 | 4 | 186.8 | 7.3 | 43.9 | 8.6 |
| 1 1 5 | 1.5466 | 59.74 | 4 | 97.4 | 2.0 | 38.1 | 6.4 |
| 10 0 −3 | 1.5450 | 59.81 | 2 | 29.5 | 0.1 | 24.1 | 1.3 |
| 6 2 −2 | 1.5440 | 59.86 | 4 | 207.8 | 8.9 | 28.3 | 3.5 |
| 9 1 −3 | 1.5396 | 60.04 | 4 | 69.8 | 1.0 | 15.1 | 1.0 |
| 4 0 5 | 1.5085 | 61.41 | 2 | 139.8 | 1.9 | 34.7 | 2.6 |
| 5 1 −5 | 1.5074 | 61.46 | 4 | 80.0 | 1.2 | 33.9 | 4.9 |
| 9 1 2 | 1.4885 | 62.33 | 4 | 77.7 | 1.1 | 11.1 | 0.5 |
| 4 2 3 | 1.4639 | 63.50 | 4 | 29.7 | 0.2 | 19.4 | 1.5 |
| 3 1 5 | 1.4608 | 63.65 | 4 | 131.1 | 3.1 | 2.5 | 0.0 |
| 6 2 2 | 1.4566 | 63.85 | 4 | 40.0 | 0.3 | 19.0 | 1.5 |
| 6 2 −3 | 1.4522 | 64.07 | 4 | 64.5 | 0.7 | 28.6 | 3.3 |
| 2 2 −4 | 1.4513 | 64.11 | 4 | 61.6 | 0.7 | 18.4 | 1.4 |
| 2 0 −6 | 1.4497 | 64.20 | 2 | 129.5 | 1.5 | 38.4 | 2.9 |
| 0 2 4 | 1.4469 | 64.33 | 4 | 126.0 | 2.8 | 29.8 | 3.5 |
| 0 0 6 | 1.4326 | 65.06 | 2 | 243.8 | 5.1 | 21.1 | 0.9 |
| 11 1 −1 | 1.4244 | 65.47 | 4 | 58.6 | 0.6 | 20.9 | 1.7 |
| 4 0 −6 | 1.4237 | 65.51 | 2 | 185.9 | 2.9 | 39.3 | 3.0 |
| 9 1 −4 | 1.4182 | 65.80 | 4 | 60.1 | 0.6 | 19.4 | 1.5 |
| 11 1 0 | 1.4099 | 66.24 | 4 | 75.3 | 0.9 | 21.9 | 1.8 |
| 7 1 −5 | 1.4067 | 66.40 | 4 | 153.1 | 3.9 | 9.4 | 0.3 |
| 12 0 −1 | 1.4021 | 66.65 | 2 | 30.0 | 0.1 | 32.6 | 2.0 |
| 2 2 4 | 1.4011 | 66.70 | 4 | 325.9 | 17.3 | 118.4 | 53.0 |
| 11 1 −2 | 1.4007 | 66.73 | 4 | 61.4 | 0.6 | 25.4 | 2.4 |
| 7 1 4 | 1.3873 | 67.45 | 4 | 106.5 | 1.8 | 35.2 | 4.6 |
| 12 0 −2 | 1.3822 | 67.74 | 2 | 309.2 | 7.5 | 108.0 | 21.6 |
| 2 0 6 | 1.3767 | 68.05 | 2 | 60.9 | 0.3 | 33.1 | 2.0 |
| 6 0 5 | 1.3692 | 68.47 | 2 | 266.8 | 5.5 | 37.7 | 2.6 |
| 11 1 1 | 1.3604 | 68.98 | 4 | 75.4 | 0.9 | 29.9 | 3.2 |
| 3 1 −6 | 1.3531 | 69.40 | 4 | 98.9 | 1.5 | 6.2 | 0.1 |
| 6 2 3 | 1.3460 | 69.82 | 4 | 81.8 | 1.0 | 26.1 | 2.4 |

## Limits

Texture, absorption, anomalous scattering and diffuse scattering are left out. Each ordering is periodic, so lines that come only from its order would be weaker, broader or absent in a disordered sample. As relaxed in the potential, F3 has only the symmetry P1 within the tolerance used, so tensors' entries that DFT's C2 forbids, and small differences between its equal sites, shouldn't be trusted. This potential isn't exactly invariant under rotation, so that need not be a real distortion. No separate long-range electric term is added to the phonons, so the splitting of longitudinal from transverse optical modes is missing at Γ and rough near it.
